# Growing a film: the amorphous limit and substrates: MgTiH2N, polymorph S1

The nominal charges in MgTiH2N are Mg +2, Ti +3, H -1 and N -3.

Five copies of S1, of 120 atoms each, were melted in the learned potential at 3200 K, which is superheated and no melting point, and held there for 8 ps. Each liquid was relaxed as it stood, and also cooled from 2400 to 640 K at 55 K/ps and then relaxed.

To melt it, the crystal was expanded and heated in steps. The slowest element's mean square displacement in each step, as the median of the five, and then in each held liquid over its second half:
```
1200 K  0.23 Å²
1600 K  1.42 Å²
2000 K  1.88 Å²
2500 K  1.89 Å²
3200 K  4.04 Å²
in the liquids: 18.5 15.8 15.3 18.6 19.4 Å²
```

Energies in meV/atom at 0 K. Strongest Bragg peak (S1 has 0.98; above 0.5 not counted as a glass). Share of the nominal anions bonded to another one.
```
melt  quench   E - E(S1)  V/V(S1)  Bragg peak  paired anions
   1  at once     +351.7     1.16        0.18           0.19
   2  at once     +287.5     1.14        0.20           0.11
   3  at once     +356.4     1.12        0.15           0.14
   4  at once     +364.1     1.14        0.17           0.14
   5  at once     +323.5     1.13        0.20           0.11
   1  cooled      +236.9     1.12        0.15           0.06
   2  cooled      +246.9     1.14        0.27           0.11
   3  cooled      +251.0     1.15        0.16           0.08
   4  cooled      +177.8     1.13        0.58           0.03  crystallised, left out
   5  cooled      +216.2     1.14        0.20           0.06
at once: 5 glasses, lowest +287.5, mean +336.6, standard deviation 31.5
cooled: 4 glasses, lowest +216.2, mean +237.8, standard deviation 15.5
```

The samples are small and were cooled in picoseconds, so a real amorphous film would lie lower, and the limit is an upper bound. The standard deviation is between melts, and leaves out the error of the potential. Only lattices were compared, with nothing calculated of the interface or of reactions at it. Matches in large cells often arise by chance. The glasses have more bonds between anions than the crystal, so they aren't quite the same compound in another arrangement.

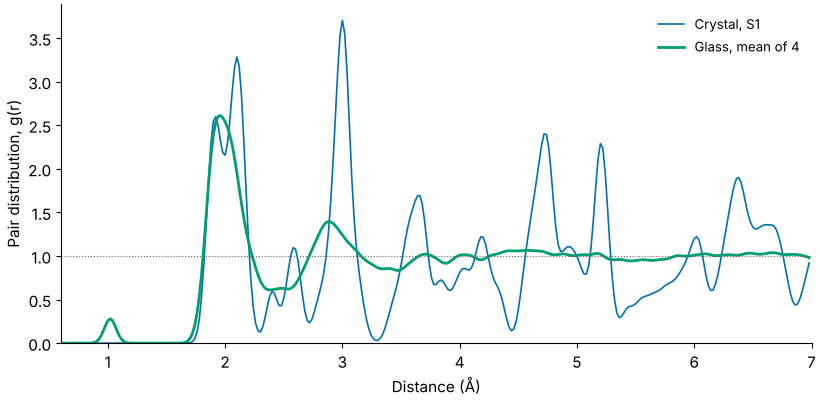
The pair distribution of all atoms in S1 and in the cooled glasses, broadened by 0.05 Å.

Each close polymorph's matches follow. Planes are indexed in the conventional cell on the first line, and a positive strain stretches the film.

```
S1: Cc, a b c 9.059 5.231 22.662, angles 90.0 97.7 90.0, from DFT, at this ordering's positions with shared sites taken as one
substrate  face        film plane  cells, film:substrate  area (Å²)  film's strains (%)
SiC        (0 0 0 1)   (0 0 1)                       1:3       24.5  +1.79 +1.78
MgO        (1 1 1)     (0 0 1)                       1:3       22.8  -1.97 -1.98
LiNbO3     (0 0 0 1)   (0 0 1)                       1:1       22.7  -2.20 -2.21
LaAlO3     (0 0 0 1)   (0 0 1)                       1:1       24.8  +2.31 +2.30
AlN        (0 0 0 1)   (0 0 1)                       1:3       25.0  +2.70 +2.69
substrates that match: 5 of 29
```

```
F2: R3m, a b c 3.017 3.017 137.041, angles 90.0 90.0 120.0, from DFT, at this ordering's positions with shared sites taken as one
substrate  face        film plane  cells, film:substrate  area (Å²)  film's strains (%)
MgO        (1 1 1)     (0 0 1)                       1:1        7.6  -1.87 -1.87
SiC        (0 0 0 1)   (0 0 1)                       1:1        8.2  +1.89 +1.89
AlN        (0 0 0 1)   (0 0 1)                       1:1        8.3  +2.81 +2.81
LiNbO3     (0 0 0 1)   (0 0 1)                       3:1       22.7  -2.11 -2.11
LaAlO3     (0 0 0 1)   (0 0 1)                       3:1       24.8  +2.41 +2.41
substrates that match: 5 of 29
```

```
S81: P1, a b c 5.220 6.015 12.447, angles 83.1 79.9 90.0, from DFT
substrate  face        film plane  cells, film:substrate  area (Å²)  film's strains (%)
MgO        (1 1 1)     (0 0 1)                       1:4       30.4  -1.57 -1.77
SiC        (0 0 0 1)   (0 0 1)                       1:4       32.7  +2.21 +1.99
LiNbO3     (0 0 0 1)   (0 1 1)                       1:3       68.0  +2.98 -2.51
substrates that match: 3 of 29
```

```
S94: Pm, a b c 5.214 6.011 12.257, angles 90.0 96.5 90.0, from DFT
substrate  face        film plane  cells, film:substrate  area (Å²)  film's strains (%)
MgO        (1 1 1)     (0 0 1)                       1:4       30.4  -1.51 -1.66
SiC        (0 0 0 1)   (0 0 1)                       1:4       32.7  +2.27 +2.12
InP        (1 1 0)     (1 0 0)                       1:3       73.5  +1.88 -2.08
Al2O3      (1 1 -2 0)  (0 1 1)                       1:2       71.1  +2.29 -1.87
MgF2       (1 1 0)     (1 0 -1)                      1:4       78.8  +1.79 +0.81
TiO2       (1 1 0)     (1 0 -1)                      1:4       76.5  +1.52 -1.81
substrates that match: 7 of 29, the first 6 shown
```

Those substrates' conventional cells, in Å, as relaxed in r²SCAN+rVV10:
```
SiC      P6_3mc    3.074 3.074 10.063
MgO      Fm-3m     4.187 4.187 4.187
LiNbO3   R3c       5.115 5.115 13.844
LaAlO3   R-3c      5.351 5.351 13.075
AlN      P6_3mc    3.101 3.101 4.969
InP      F-43m     5.887 5.887 5.887
Al2O3    R-3c      4.750 4.750 12.962
MgF2     P4_2/mnm  4.595 4.595 3.030
TiO2     P4_2/mnm  4.583 4.583 2.951
```
